# Inelastic neutron scattering: Mg2SbP3O12, polymorph S3

The nominal charges in Mg2SbP3O12 are Mg +2, Sb +5, P +5 and O -2.

The phonons here are calculated in the learned interatomic potential that was used for the structure search.

A neutron that creates a phonon loses that phonon's energy, so the scattering at each momentum transfer Q maps the spectrum. For one mode of angular frequency ω and eigenvector e, the strength is |Σ b·exp(−Q·U·Q/2)·(Q·e)/√m|²·(n + 1)·ħ/(2ω). Σ runs over the primitive cell's N atoms, b is the natural element's coherent scattering length in pymatgen's table, U the atom's mean square displacement, m its mass and n the mode's occupation. The dynamical matrix is taken at Q with the atoms' positions in its phases, so e already holds the phase factor through which the atoms interfere. S(Q, E) is the sum of the strengths in an energy bin, averaged over the directions of Q, and divided by N and by the bin's width. Modes under 0.1 THz are left out.

## Polymorph S3

The phonons are the learned potential's, from a supercell of 3384 atoms. In each of 40 shells of Q, 0.25 1/Å thick, 100 vectors were drawn at random. The table gives S(Q, E) in thousandths of fm² per meV and atom, averaged over ranges of Q in 1/Å. Empty rows are skipped. Below the optical modes the scattering comes from few of the vectors, and is the least sure. Warming fills the low modes, but its thermal factor also weakens every one-phonon line, so the warm spectrum can lie under the cold one at high energies.

| Energy (meV) | 20 K, Q 0 to 2 | 20 K, Q 2 to 4 | 20 K, Q 4 to 6 | 20 K, Q 6 to 8 | 20 K, Q 8 to 10 | 300 K, Q 2 to 10 |
| --- | --- | --- | --- | --- | --- | --- |
| 0.0 to 2.6 | 0.3 | 1.9 | 4.7 | 34.2 | 37.6 | 168.7 |
| 2.6 to 5.2 | 0.3 | 2.4 | 11.2 | 15.4 | 17.8 | 59.1 |
| 5.2 to 7.8 | 0.4 | 4.7 | 17.5 | 24.9 | 39.5 | 73.8 |
| 7.8 to 10.4 | 1.0 | 9.8 | 28.2 | 49.3 | 73.4 | 102.5 |
| 10.4 to 12.9 | 1.8 | 18.0 | 56.2 | 94.5 | 142.2 | 154.2 |
| 12.9 to 15.5 | 2.1 | 22.7 | 66.8 | 100.8 | 153.5 | 145.0 |
| 15.5 to 18.1 | 1.9 | 21.1 | 49.0 | 89.8 | 139.3 | 113.0 |
| 18.1 to 20.7 | 1.5 | 17.8 | 47.4 | 76.6 | 120.2 | 92.1 |
| 20.7 to 23.3 | 2.0 | 21.1 | 58.9 | 96.1 | 151.8 | 107.1 |
| 23.3 to 25.9 | 1.8 | 17.6 | 47.4 | 75.0 | 121.4 | 80.4 |
| 25.9 to 28.5 | 2.1 | 19.0 | 49.9 | 83.0 | 131.4 | 83.2 |
| 28.5 to 31.1 | 1.8 | 14.5 | 39.2 | 68.4 | 105.4 | 63.9 |
| 31.1 to 33.6 | 1.7 | 12.1 | 33.9 | 55.4 | 87.4 | 51.5 |
| 33.6 to 36.2 | 1.6 | 11.2 | 31.8 | 51.6 | 84.0 | 47.1 |
| 36.2 to 38.8 | 1.1 | 7.1 | 21.0 | 34.1 | 53.7 | 29.6 |
| 38.8 to 41.4 | 1.4 | 7.4 | 21.8 | 34.0 | 54.5 | 29.3 |
| 41.4 to 44.0 | 0.6 | 3.4 | 9.4 | 17.8 | 27.2 | 13.6 |
| 44.0 to 46.6 | 0.4 | 2.4 | 8.3 | 13.2 | 19.4 | 9.8 |
| 46.6 to 49.2 | 1.3 | 9.5 | 24.7 | 43.1 | 67.2 | 31.4 |
| 49.2 to 51.8 | 1.5 | 8.4 | 24.4 | 41.0 | 65.8 | 30.8 |
| 51.8 to 54.3 | 0.6 | 3.6 | 9.8 | 17.4 | 28.3 | 13.1 |
| 54.3 to 56.9 | 1.1 | 5.6 | 16.6 | 27.8 | 46.0 | 20.8 |
| 56.9 to 59.5 | 1.0 | 5.3 | 14.7 | 27.0 | 38.5 | 17.6 |
| 59.5 to 62.1 | 1.0 | 5.5 | 15.5 | 27.4 | 41.5 | 19.2 |
| 62.1 to 64.7 | 1.2 | 5.2 | 14.8 | 24.7 | 37.2 | 17.5 |
| 64.7 to 67.3 | 0.1 | 0.3 | 1.1 | 1.7 | 3.3 | 1.4 |
| 67.3 to 69.9 | 1.0 | 5.0 | 17.7 | 28.6 | 48.9 | 21.2 |
| 69.9 to 72.5 | 0.6 | 3.1 | 11.8 | 17.0 | 30.9 | 12.6 |
| 72.5 to 75.1 | 0.1 | 0.9 | 2.9 | 5.0 | 10.0 | 3.9 |
| 75.1 to 77.6 | 0.6 | 3.5 | 12.7 | 19.7 | 31.5 | 14.2 |
| 77.6 to 80.2 | 0.4 | 1.8 | 6.2 | 9.1 | 17.0 | 7.1 |
| 80.2 to 82.8 | 0.0 | 0.3 | 0.7 | 1.2 | 2.0 | 0.9 |
| 82.8 to 85.4 | 0.7 | 4.1 | 13.2 | 22.5 | 34.4 | 15.4 |
| 85.4 to 88.0 | 0.4 | 2.4 | 8.4 | 13.5 | 22.3 | 9.5 |
| 111.3 to 113.9 | 0.0 | 0.1 | 0.3 | 0.7 | 0.6 | 0.4 |
| 113.9 to 116.5 | 0.1 | 0.7 | 1.1 | 3.0 | 3.2 | 1.6 |
| 116.5 to 119.0 | 0.1 | 1.2 | 1.9 | 4.3 | 5.4 | 2.6 |
| 119.0 to 121.6 | 0.1 | 1.9 | 3.1 | 7.0 | 9.5 | 4.5 |
| 121.6 to 124.2 | 0.2 | 1.3 | 2.5 | 6.0 | 7.3 | 3.6 |
| 124.2 to 126.8 | 0.3 | 1.4 | 3.4 | 7.7 | 10.4 | 4.7 |
| 126.8 to 129.4 | 1.0 | 3.2 | 8.3 | 17.9 | 25.6 | 11.3 |
| 129.4 to 132.0 | 0.6 | 3.0 | 6.3 | 14.5 | 17.5 | 8.4 |
| 132.0 to 134.6 | 0.3 | 2.4 | 3.6 | 9.7 | 11.5 | 5.6 |
| 134.6 to 137.2 | 0.1 | 1.0 | 1.3 | 3.8 | 4.6 | 2.2 |
| 137.2 to 139.8 | 0.2 | 1.9 | 2.8 | 7.0 | 7.6 | 4.0 |
| 139.8 to 142.3 | 0.2 | 1.4 | 2.4 | 5.6 | 7.3 | 3.3 |
| 142.3 to 144.9 | 0.3 | 2.2 | 3.1 | 9.1 | 10.6 | 5.1 |
| 144.9 to 147.5 | 0.1 | 0.8 | 1.1 | 3.1 | 3.5 | 1.7 |
| 147.5 to 150.1 | 0.2 | 1.2 | 1.9 | 5.0 | 6.2 | 2.7 |
| 150.1 to 152.7 | 0.1 | 0.6 | 0.9 | 2.2 | 2.6 | 1.2 |
| 152.7 to 155.3 | 0.0 | 0.1 | 0.1 | 0.3 | 0.3 | 0.1 |
| 157.9 to 160.5 | 0.1 | 1.3 | 1.8 | 5.1 | 5.6 | 2.6 |
| 160.5 to 163.0 | 0.0 | 0.5 | 0.5 | 1.5 | 1.7 | 0.8 |
| 163.0 to 165.6 | 0.0 | 0.2 | 0.2 | 0.6 | 0.8 | 0.3 |
| 165.6 to 168.2 | 0.0 | 0.0 | 0.0 | 0.0 | 0.1 | 0.0 |

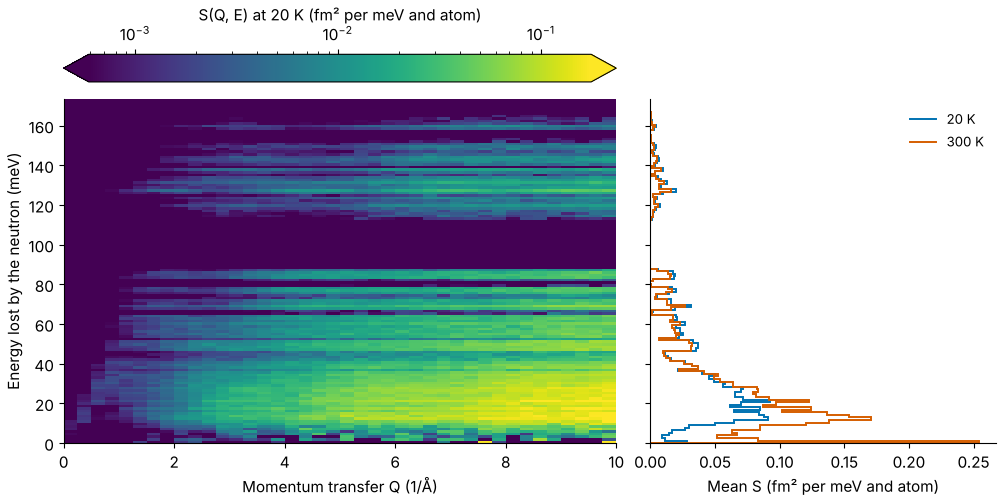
The coherent one-phonon scattering by a powder of S3 at 20 K (left, on a logarithmic scale), and its mean over Q from 2 to 10 1/Å at two temperatures (right). The speckle comes from sampling 100 vectors in each shell of Q.

These are the peaks of the mean spectrum at 20 K. A peak is a bin, 1.29 meV wide, that stands over three combined standard errors above the dip between it and any higher one. The search starts after the first bin that lies wholly above 0.1 THz, and at most the ten highest are listed.

| Energy (meV) | THz | S (fm² per meV and atom) | Standard error of S over ten batches of directions |
| --- | --- | --- | --- |
| 12.3 | 2.97 | 0.0908 | ±0.0022 |
| 17.5 | 4.22 | 0.0847 | ±0.0018 |
| 21.4 | 5.16 | 0.0922 | ±0.0014 |
| 27.8 | 6.73 | 0.0714 | ±0.0014 |
| 38.2 | 9.23 | 0.0365 | ±0.0011 |
| 48.5 | 11.73 | 0.0368 | ±0.0007 |
| 55.0 | 13.30 | 0.0254 | ±0.0004 |
| 60.2 | 14.55 | 0.0269 | ±0.0005 |
| 62.8 | 15.17 | 0.0209 | ±0.0004 |
| 69.2 | 16.74 | 0.0312 | ±0.0007 |

## Limits

As a test, six supercells were drawn from the harmonic phonons' own distribution of displacements, with zero-point motion. This is the rms force that the harmonic constants miss in them, as a share of the whole, at the first of 100, 300 and 600 K where it passes 40%. The test's supercell is smaller than the phonons', and has harmonic constants of its own. A large share need not shift an element's mean frequency much.

| T (K) | All atoms of S3 | O | Mg | P | Sb |
| --- | --- | --- | --- | --- | --- |
| 600 | 26% | 28% | 42% | 22% | 23% |

The bars cover the sampling alone. Incoherent scattering, absorption, scattering by several phonons and the modes' widths are left out, as is which Q and E an instrument can reach. With the force constants interpolated between the supercell's own wave vectors, S3 has imaginary modes down to 0.18i THz, which are left out of any sum that meets them. At q = (0, 1/4, 0) in the conventional cell's reciprocal axes, interpolation gives 0.18i THz, and a supercell that holds that wave vector gives 0.38 THz. So that mode is an artefact of the interpolation. For Mg in S3 42% of the rms force isn't harmonic at 600 K, so that element's motion is rough from there. No separate long-range electric term is added to the phonons, so the splitting of longitudinal from transverse optical modes is missing at Γ and rough near it.
